# Inelastic neutron scattering: In4TeCl16, polymorph S4

The nominal charges in In4TeCl16 are In +3, Te +4 and Cl -1.

The phonons here are calculated in the learned interatomic potential that was used for the structure search.

A neutron that creates a phonon loses that phonon's energy, so the scattering at each momentum transfer Q maps the spectrum. For one mode of angular frequency ω and eigenvector e, the strength is |Σ b·exp(−Q·U·Q/2)·(Q·e)/√m|²·(n + 1)·ħ/(2ω). Σ runs over the primitive cell's N atoms, b is the natural element's coherent scattering length in pymatgen's table, U the atom's mean square displacement, m its mass and n the mode's occupation. The dynamical matrix is taken at Q with the atoms' positions in its phases, so e already holds the phase factor through which the atoms interfere. S(Q, E) is the sum of the strengths in an energy bin, averaged over the directions of Q, and divided by N and by the bin's width. Modes under 0.1 THz are left out.

## Polymorph S4

The phonons are the learned potential's, from a supercell of 1428 atoms. In each of 40 shells of Q, 0.25 1/Å thick, 100 vectors were drawn at random. The table gives S(Q, E) in thousandths of fm² per meV and atom, averaged over ranges of Q in 1/Å. Empty rows are skipped. Below the optical modes the scattering comes from few of the vectors, and is the least sure. Warming fills the low modes, but its thermal factor also weakens every one-phonon line, so the warm spectrum can lie under the cold one at high energies.

| Energy (meV) | 20 K, Q 0 to 2 | 20 K, Q 2 to 4 | 20 K, Q 4 to 6 | 20 K, Q 6 to 8 | 20 K, Q 8 to 10 | 300 K, Q 2 to 10 |
| --- | --- | --- | --- | --- | --- | --- |
| 0.0 to 1.2 | 3.6 | 118.4 | 204.2 | 310.5 | 318.2 | 1021.7 |
| 1.2 to 2.5 | 27.3 | 385.0 | 533.6 | 918.0 | 1447.8 | 1423.1 |
| 2.5 to 3.7 | 18.6 | 238.3 | 471.9 | 796.1 | 1028.3 | 1043.8 |
| 3.7 to 4.9 | 24.5 | 250.1 | 553.1 | 925.9 | 1338.2 | 1116.2 |
| 4.9 to 6.1 | 18.8 | 173.6 | 386.2 | 678.5 | 891.2 | 688.1 |
| 6.1 to 7.4 | 13.5 | 120.9 | 288.0 | 471.9 | 638.4 | 395.3 |
| 7.4 to 8.6 | 12.2 | 111.8 | 248.1 | 429.5 | 531.1 | 260.2 |
| 8.6 to 9.8 | 5.0 | 33.0 | 99.5 | 133.5 | 226.7 | 139.1 |
| 9.8 to 11.1 | 23.9 | 189.2 | 486.6 | 784.6 | 1105.3 | 549.6 |
| 11.1 to 12.3 | 22.8 | 189.3 | 453.5 | 746.5 | 1045.9 | 484.9 |
| 12.3 to 13.5 | 6.9 | 49.0 | 133.7 | 215.8 | 305.3 | 119.0 |
| 13.5 to 14.8 | 15.9 | 111.9 | 273.0 | 489.6 | 734.6 | 299.9 |
| 14.8 to 16.0 | 10.2 | 65.6 | 156.8 | 273.2 | 357.3 | 130.2 |
| 16.0 to 17.2 | 7.5 | 48.4 | 129.7 | 232.5 | 311.5 | 108.4 |
| 17.2 to 18.4 | 12.3 | 76.9 | 188.4 | 318.5 | 443.3 | 111.8 |
| 18.4 to 19.7 | 5.7 | 35.8 | 81.8 | 136.8 | 162.7 | 33.1 |
| 19.7 to 20.9 | 1.6 | 9.1 | 24.1 | 37.2 | 45.7 | 7.5 |
| 20.9 to 22.1 | 3.5 | 26.6 | 77.2 | 111.7 | 159.5 | 57.0 |
| 22.1 to 23.4 | 4.5 | 43.9 | 105.0 | 166.4 | 273.8 | 90.6 |
| 23.4 to 24.6 | 3.2 | 21.1 | 43.4 | 81.6 | 121.0 | 42.1 |
| 24.6 to 25.8 | 3.1 | 16.9 | 44.9 | 77.2 | 112.4 | 38.3 |
| 25.8 to 27.1 | 3.2 | 23.8 | 64.6 | 116.8 | 171.3 | 55.1 |
| 27.1 to 28.3 | 5.1 | 38.4 | 103.7 | 171.6 | 241.1 | 80.6 |
| 28.3 to 29.5 | 4.3 | 35.9 | 93.0 | 160.6 | 256.5 | 73.2 |
| 29.5 to 30.7 | 5.5 | 36.7 | 89.5 | 165.1 | 243.8 | 69.8 |
| 30.7 to 32.0 | 1.8 | 10.5 | 30.2 | 49.4 | 74.0 | 16.2 |
| 32.0 to 33.2 | 8.4 | 41.2 | 116.9 | 218.2 | 306.1 | 88.7 |
| 33.2 to 34.4 | 4.7 | 27.0 | 72.2 | 127.2 | 174.1 | 39.2 |
| 34.4 to 35.7 | 16.2 | 80.5 | 211.7 | 398.2 | 550.1 | 156.4 |
| 35.7 to 36.9 | 7.4 | 35.5 | 92.1 | 167.7 | 247.3 | 66.7 |
| 36.9 to 38.1 | 4.7 | 23.0 | 61.6 | 118.5 | 162.5 | 44.8 |
| 38.1 to 39.3 | 0.2 | 0.7 | 3.3 | 3.7 | 8.6 | 1.7 |
| 44.3 to 45.5 | 1.4 | 7.1 | 18.3 | 31.3 | 38.7 | 3.5 |
| 45.5 to 46.7 | 0.7 | 3.9 | 9.9 | 15.6 | 20.7 | 1.8 |
| 46.7 to 48.0 | 1.8 | 8.9 | 23.3 | 39.5 | 49.1 | 4.2 |

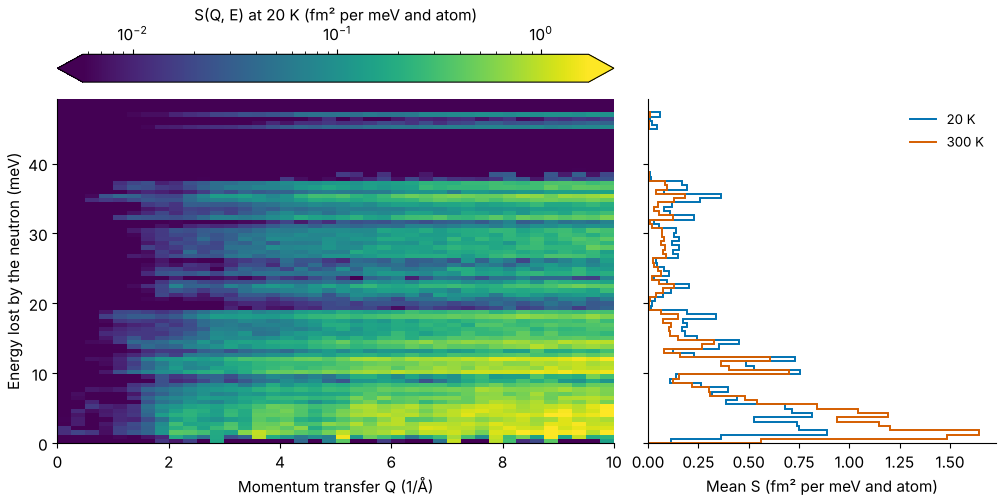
The coherent one-phonon scattering by a powder of S4 at 20 K (left, on a logarithmic scale), and its mean over Q from 2 to 10 1/Å at two temperatures (right). The speckle comes from sampling 100 vectors in each shell of Q.

These are the peaks of the mean spectrum at 20 K. A peak is a bin, 0.61 meV wide, that stands over three combined standard errors above the dip between it and any higher one. The search starts after the first bin that lies wholly above 0.1 THz, and at most the ten highest are listed.

| Energy (meV) | THz | S (fm² per meV and atom) | Standard error of S over ten batches of directions |
| --- | --- | --- | --- |
| 1.5 | 0.37 | 0.8905 | ±0.0717 |
| 4.0 | 0.97 | 0.8164 | ±0.0308 |
| 7.7 | 1.86 | 0.3986 | ±0.0075 |
| 10.1 | 2.45 | 0.7563 | ±0.0187 |
| 12.0 | 2.90 | 0.7297 | ±0.0110 |
| 14.4 | 3.49 | 0.4500 | ±0.0136 |
| 18.1 | 4.39 | 0.3397 | ±0.0046 |
| 22.4 | 5.43 | 0.2017 | ±0.0073 |
| 32.3 | 7.80 | 0.2298 | ±0.0092 |
| 35.4 | 8.55 | 0.3632 | ±0.0092 |

## Limits

As a test, six supercells were drawn from the harmonic phonons' own distribution of displacements, with zero-point motion. This is the rms force that the harmonic constants miss in them, as a share of the whole, at the first of 100, 300 and 600 K where it passes 40%. The test's supercell is smaller than the phonons', and has harmonic constants of its own. A large share need not shift an element's mean frequency much.

| T (K) | All atoms of S4 | Cl | In | Te |
| --- | --- | --- | --- | --- |
| 300 | 41% | 41% | 31% | 58% |

The bars cover the sampling alone. Incoherent scattering, absorption, scattering by several phonons and the modes' widths are left out, as is which Q and E an instrument can reach. With the force constants interpolated between the supercell's own wave vectors, S4 has imaginary modes down to 0.14i THz, which are left out of any sum that meets them. At q = (0, 0, −1/2) in the conventional cell's reciprocal axes, interpolation gives 0.14i THz, and a supercell that holds that wave vector gives 0.23 THz. So that mode is an artefact of the interpolation. In S4 41% of the rms force at 300 K isn't harmonic, so its values at that temperature and above are rough. No separate long-range electric term is added to the phonons, so the splitting of longitudinal from transverse optical modes is missing at Γ and rough near it. Neutrons are strongly absorbed by natural In, and that absorption is left out.
